# Inelastic neutron scattering: Na4SrTe2F2, polymorph F1

The nominal charges in Na4SrTe2F2 are Na +1, Sr +2, Te -2 and F -1.

The phonons here are calculated in the learned interatomic potential that was used for the structure search.

A neutron that creates a phonon loses that phonon's energy, so the scattering at each momentum transfer Q maps the spectrum. For one mode of angular frequency ω and eigenvector e, the strength is |Σ b·exp(−Q·U·Q/2)·(Q·e)/√m|²·(n + 1)·ħ/(2ω). Σ runs over the primitive cell's N atoms, b is the natural element's coherent scattering length in pymatgen's table, U the atom's mean square displacement, m its mass and n the mode's occupation. The dynamical matrix is taken at Q with the atoms' positions in its phases, so e already holds the phase factor through which the atoms interfere. S(Q, E) is the sum of the strengths in an energy bin, averaged over the directions of Q, and divided by N and by the bin's width. Modes under 0.1 THz are left out.

Polymorph F1's values are those of ordering F1-1 (Cmcm, 18 atoms) alone. It stands for 100% of the weight at 300 K, which is its own and that of any other orderings that weren't calculated and are assigned to it. It is periodic, so disorder among the sites isn't included.

## Polymorph F1

The phonons are the learned potential's, from a supercell of 1872 atoms. In each of 40 shells of Q, 0.25 1/Å thick, 100 vectors were drawn at random. The table gives S(Q, E) in thousandths of fm² per meV and atom, averaged over ranges of Q in 1/Å. Empty rows are skipped. Below the optical modes the scattering comes from few of the vectors, and is the least sure. Warming fills the low modes, but its thermal factor also weakens every one-phonon line, so the warm spectrum can lie under the cold one at high energies.

| Energy (meV) | 20 K, Q 0 to 2 | 20 K, Q 2 to 4 | 20 K, Q 4 to 6 | 20 K, Q 6 to 8 | 20 K, Q 8 to 10 | 300 K, Q 2 to 10 |
| --- | --- | --- | --- | --- | --- | --- |
| 0.0 to 1.1 | 0.0 | 0.9 | 0.2 | 13.7 | 1.2 | 26.2 |
| 1.1 to 2.1 | 0.2 | 8.7 | 8.1 | 23.0 | 14.2 | 84.7 |
| 2.1 to 3.2 | 0.3 | 6.2 | 13.8 | 40.0 | 26.3 | 102.9 |
| 3.2 to 4.2 | 0.4 | 7.4 | 16.6 | 29.9 | 48.3 | 95.9 |
| 4.2 to 5.3 | 0.9 | 11.7 | 34.3 | 48.7 | 79.0 | 140.4 |
| 5.3 to 6.3 | 2.1 | 26.8 | 68.0 | 94.6 | 172.5 | 248.0 |
| 6.3 to 7.4 | 2.6 | 27.6 | 70.3 | 122.3 | 185.4 | 244.5 |
| 7.4 to 8.5 | 2.9 | 25.1 | 69.8 | 117.7 | 197.1 | 219.1 |
| 8.5 to 9.5 | 4.1 | 33.8 | 90.5 | 168.9 | 245.1 | 264.6 |
| 9.5 to 10.6 | 3.3 | 30.4 | 76.2 | 155.3 | 221.4 | 215.6 |
| 10.6 to 11.6 | 3.6 | 38.2 | 96.9 | 160.2 | 284.5 | 233.7 |
| 11.6 to 12.7 | 4.1 | 38.0 | 95.1 | 187.8 | 241.6 | 206.8 |
| 12.7 to 13.8 | 4.7 | 36.6 | 90.5 | 175.2 | 253.6 | 183.4 |
| 13.8 to 14.8 | 5.2 | 40.0 | 96.9 | 164.3 | 234.4 | 171.7 |
| 14.8 to 15.9 | 4.3 | 30.4 | 74.6 | 134.7 | 205.9 | 131.8 |
| 15.9 to 16.9 | 2.8 | 21.8 | 53.5 | 89.7 | 138.0 | 86.1 |
| 16.9 to 18.0 | 3.3 | 20.9 | 50.5 | 86.8 | 126.8 | 76.6 |
| 18.0 to 19.0 | 3.5 | 21.5 | 57.7 | 86.8 | 128.6 | 76.6 |
| 19.0 to 20.1 | 3.0 | 31.6 | 70.6 | 126.2 | 187.7 | 109.0 |
| 20.1 to 21.2 | 2.7 | 19.3 | 44.2 | 84.5 | 114.9 | 66.5 |
| 21.2 to 22.2 | 2.7 | 21.9 | 42.4 | 79.2 | 124.4 | 63.7 |
| 22.2 to 23.3 | 1.9 | 24.3 | 50.2 | 88.3 | 140.0 | 71.7 |
| 23.3 to 24.3 | 1.3 | 10.9 | 32.7 | 44.9 | 75.0 | 38.2 |
| 24.3 to 25.4 | 1.5 | 15.7 | 32.8 | 59.0 | 96.2 | 47.8 |
| 25.4 to 26.4 | 1.2 | 13.1 | 31.7 | 52.5 | 78.6 | 41.5 |
| 26.4 to 27.5 | 0.8 | 5.1 | 13.9 | 24.1 | 34.9 | 17.7 |
| 27.5 to 28.6 | 2.2 | 19.8 | 49.3 | 83.0 | 128.4 | 65.8 |
| 28.6 to 29.6 | 2.8 | 19.6 | 46.5 | 92.9 | 115.9 | 64.1 |
| 29.6 to 30.7 | 4.2 | 21.1 | 59.1 | 109.5 | 142.0 | 75.6 |
| 30.7 to 31.7 | 1.3 | 11.2 | 27.5 | 44.3 | 72.0 | 34.6 |
| 31.7 to 32.8 | 1.5 | 7.3 | 19.7 | 35.0 | 55.4 | 25.6 |
| 32.8 to 33.9 | 2.8 | 14.2 | 39.7 | 69.2 | 90.8 | 47.2 |
| 33.9 to 34.9 | 4.3 | 18.2 | 53.8 | 98.5 | 126.1 | 63.0 |
| 34.9 to 36.0 | 5.1 | 19.8 | 58.3 | 96.4 | 149.0 | 66.8 |
| 36.0 to 37.0 | 1.5 | 7.2 | 20.1 | 37.3 | 39.8 | 21.9 |
| 37.0 to 38.1 | 2.8 | 12.2 | 30.1 | 53.1 | 69.4 | 33.0 |
| 38.1 to 39.1 | 1.9 | 8.2 | 25.6 | 44.1 | 53.9 | 26.2 |
| 39.1 to 40.2 | 0.4 | 2.0 | 6.7 | 11.1 | 14.1 | 6.8 |
| 40.2 to 41.3 | 0.1 | 0.4 | 2.0 | 1.7 | 3.3 | 1.5 |

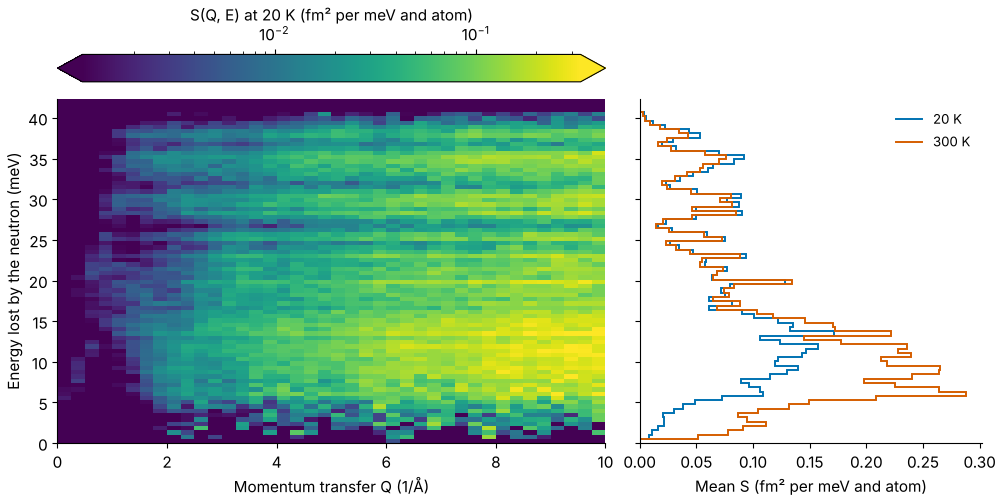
The coherent one-phonon scattering by a powder of F1 at 20 K (left, on a logarithmic scale), and its mean over Q from 2 to 10 1/Å at two temperatures (right). The speckle comes from sampling 100 vectors in each shell of Q.

These are the peaks of the mean spectrum at 20 K. A peak is a bin, 0.53 meV wide, that stands over three combined standard errors above the dip between it and any higher one. The search starts after the first bin that lies wholly above 0.1 THz, and at most the ten highest are listed.

| Energy (meV) | THz | S (fm² per meV and atom) | Standard error of S over ten batches of directions |
| --- | --- | --- | --- |
| 11.9 | 2.88 | 0.1576 | ±0.0048 |
| 13.5 | 3.26 | 0.1715 | ±0.0043 |
| 17.2 | 4.16 | 0.0813 | ±0.0035 |
| 19.8 | 4.80 | 0.1283 | ±0.0046 |
| 21.4 | 5.18 | 0.0767 | ±0.0024 |
| 23.0 | 5.56 | 0.0934 | ±0.0033 |
| 28.3 | 6.84 | 0.0903 | ±0.0023 |
| 29.4 | 7.10 | 0.0879 | ±0.0016 |
| 30.4 | 7.35 | 0.0891 | ±0.0023 |
| 35.2 | 8.50 | 0.0921 | ±0.0032 |

## Limits

As a test, six supercells were drawn from the harmonic phonons' own distribution of displacements, with zero-point motion. This is the rms force that the harmonic constants miss in them, as a share of the whole, at the first of 100, 300 and 600 K where it passes 40%. The test's supercell is smaller than the phonons', and has harmonic constants of its own. A large share need not shift an element's mean frequency much.

| T (K) | All atoms of F1 | F | Na | Sr | Te |
| --- | --- | --- | --- | --- | --- |
| 600 | 44% | 47% | 46% | 32% | 41% |

The bars cover the sampling alone. Incoherent scattering, absorption, scattering by several phonons and the modes' widths are left out, as is which Q and E an instrument can reach. In F1 44% of the rms force at 600 K isn't harmonic, so its values at that temperature and above are rough. No separate long-range electric term is added to the phonons, so the splitting of longitudinal from transverse optical modes is missing at Γ and rough near it.
